# Inelastic neutron scattering: BaSrHgPbO4, polymorph S161

The nominal charges in BaSrHgPbO4 are Ba +2, Sr +2, Hg +2, Pb +2 and O -2.

The phonons here are calculated in the learned interatomic potential that was used for the structure search.

A neutron that creates a phonon loses that phonon's energy, so the scattering at each momentum transfer Q maps the spectrum. For one mode of angular frequency ω and eigenvector e, the strength is |Σ b·exp(−Q·U·Q/2)·(Q·e)/√m|²·(n + 1)·ħ/(2ω). Σ runs over the primitive cell's N atoms, b is the natural element's coherent scattering length in pymatgen's table, U the atom's mean square displacement, m its mass and n the mode's occupation. The dynamical matrix is taken at Q with the atoms' positions in its phases, so e already holds the phase factor through which the atoms interfere. S(Q, E) is the sum of the strengths in an energy bin, averaged over the directions of Q, and divided by N and by the bin's width. Modes under 0.1 THz are left out.

## Polymorph S161

The phonons are the learned potential's, from a supercell of 2240 atoms. In each of 40 shells of Q, 0.25 1/Å thick, 100 vectors were drawn at random. The table gives S(Q, E) in thousandths of fm² per meV and atom, averaged over ranges of Q in 1/Å. Empty rows are skipped. Below the optical modes the scattering comes from few of the vectors, and is the least sure. Warming fills the low modes, but its thermal factor also weakens every one-phonon line, so the warm spectrum can lie under the cold one at high energies.

| Energy (meV) | 20 K, Q 0 to 2 | 20 K, Q 2 to 4 | 20 K, Q 4 to 6 | 20 K, Q 6 to 8 | 20 K, Q 8 to 10 | 300 K, Q 2 to 10 |
| --- | --- | --- | --- | --- | --- | --- |
| 0.0 to 2.1 | 0.2 | 23.0 | 47.1 | 53.7 | 69.2 | 381.9 |
| 2.1 to 4.2 | 1.2 | 28.0 | 46.9 | 114.4 | 166.2 | 403.2 |
| 4.2 to 6.3 | 5.9 | 62.4 | 169.0 | 314.0 | 498.0 | 796.9 |
| 6.3 to 8.5 | 11.2 | 81.5 | 202.5 | 382.8 | 596.2 | 775.7 |
| 8.5 to 10.6 | 4.3 | 43.7 | 107.5 | 221.6 | 313.4 | 356.6 |
| 10.6 to 12.7 | 3.6 | 38.5 | 85.9 | 173.3 | 265.7 | 251.1 |
| 12.7 to 14.8 | 2.0 | 16.7 | 43.8 | 81.1 | 130.6 | 106.1 |
| 14.8 to 16.9 | 3.1 | 22.6 | 57.5 | 105.7 | 161.1 | 116.8 |
| 16.9 to 19.0 | 2.1 | 13.6 | 35.2 | 58.6 | 92.0 | 60.3 |
| 19.0 to 21.1 | 2.1 | 16.3 | 43.5 | 76.5 | 111.0 | 67.6 |
| 21.1 to 23.3 | 2.2 | 16.2 | 40.2 | 66.2 | 104.4 | 58.4 |
| 23.3 to 25.4 | 1.5 | 10.6 | 27.5 | 46.7 | 67.3 | 38.7 |
| 25.4 to 27.5 | 3.2 | 24.7 | 62.5 | 111.3 | 163.7 | 91.0 |
| 27.5 to 29.6 | 2.5 | 19.9 | 44.0 | 83.2 | 122.5 | 64.8 |
| 29.6 to 31.7 | 0.5 | 3.9 | 9.1 | 12.2 | 17.5 | 10.3 |
| 31.7 to 33.8 | 1.9 | 11.6 | 35.4 | 55.0 | 80.8 | 41.9 |
| 33.8 to 35.9 | 3.2 | 20.5 | 54.1 | 91.6 | 146.5 | 68.4 |
| 35.9 to 38.1 | 3.8 | 27.0 | 66.8 | 121.2 | 164.2 | 79.9 |
| 38.1 to 40.2 | 1.0 | 6.0 | 14.9 | 28.7 | 40.8 | 18.5 |
| 40.2 to 42.3 | 1.9 | 11.1 | 30.7 | 54.2 | 82.3 | 36.3 |
| 42.3 to 44.4 | 1.5 | 9.4 | 22.4 | 42.4 | 58.1 | 26.6 |
| 44.4 to 46.5 | 1.3 | 7.5 | 17.6 | 30.3 | 45.2 | 20.3 |
| 46.5 to 48.6 | 0.4 | 2.1 | 5.7 | 11.9 | 14.0 | 6.9 |
| 48.6 to 50.7 | 0.4 | 2.2 | 6.9 | 12.8 | 20.9 | 8.4 |
| 50.7 to 52.9 | 0.3 | 2.4 | 7.3 | 13.2 | 16.7 | 7.9 |
| 52.9 to 55.0 | 0.5 | 3.6 | 9.5 | 14.9 | 24.4 | 10.4 |
| 55.0 to 57.1 | 0.5 | 3.2 | 7.8 | 16.1 | 23.9 | 9.9 |
| 57.1 to 59.2 | 0.2 | 1.6 | 3.7 | 7.4 | 9.4 | 4.3 |
| 59.2 to 61.3 | 0.5 | 2.8 | 7.6 | 12.9 | 17.9 | 8.2 |
| 61.3 to 63.4 | 1.4 | 7.1 | 19.6 | 32.5 | 44.0 | 19.9 |
| 63.4 to 65.5 | 0.4 | 1.6 | 4.4 | 11.3 | 11.8 | 5.5 |
| 65.5 to 67.7 | 1.5 | 8.3 | 22.4 | 35.8 | 54.7 | 22.6 |
| 67.7 to 69.8 | 0.4 | 2.6 | 6.5 | 12.5 | 19.9 | 7.5 |
| 69.8 to 71.9 | 0.1 | 0.5 | 1.7 | 3.0 | 3.3 | 1.6 |
| 74.0 to 76.1 | 1.4 | 7.4 | 19.1 | 32.5 | 44.8 | 17.5 |
| 76.1 to 78.2 | 0.4 | 2.0 | 5.5 | 9.1 | 13.1 | 5.0 |
| 78.2 to 80.3 | 0.1 | 0.5 | 1.5 | 1.9 | 3.3 | 1.3 |
| 80.3 to 82.5 | 0.0 | 0.0 | 0.2 | 0.2 | 0.5 | 0.1 |

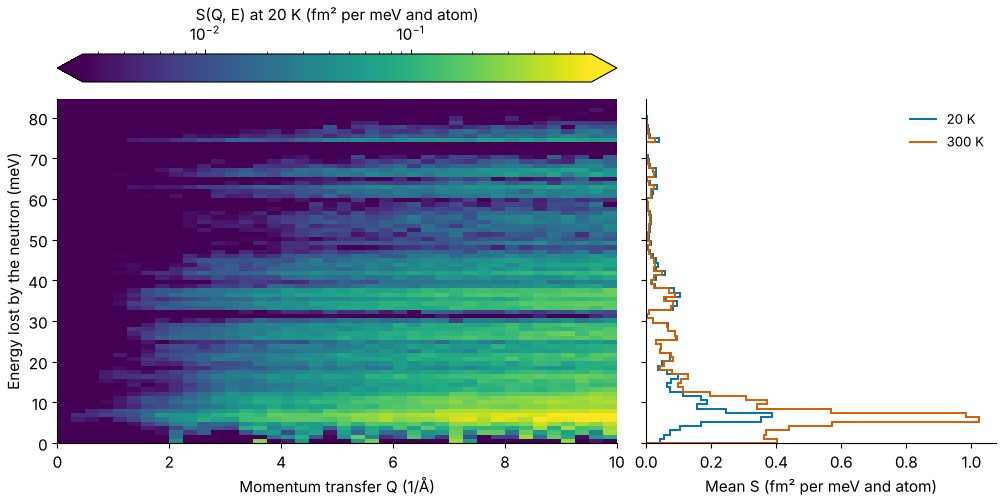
The coherent one-phonon scattering by a powder of S161 at 20 K (left, on a logarithmic scale), and its mean over Q from 2 to 10 1/Å at two temperatures (right). The speckle comes from sampling 100 vectors in each shell of Q.

These are the peaks of the mean spectrum at 20 K. A peak is a bin, 1.06 meV wide, that stands over three combined standard errors above the dip between it and any higher one. The search starts after the first bin that lies wholly above 0.1 THz, and at most the ten highest are listed.

| Energy (meV) | THz | S (fm² per meV and atom) | Standard error of S over ten batches of directions |
| --- | --- | --- | --- |
| 6.9 | 1.66 | 0.3859 | ±0.0081 |
| 10.0 | 2.43 | 0.1855 | ±0.0033 |
| 16.4 | 3.96 | 0.0979 | ±0.0020 |
| 20.6 | 4.98 | 0.0741 | ±0.0023 |
| 25.9 | 6.26 | 0.0919 | ±0.0033 |
| 34.4 | 8.31 | 0.0943 | ±0.0021 |
| 36.5 | 8.82 | 0.1043 | ±0.0017 |
| 41.8 | 10.10 | 0.0583 | ±0.0018 |
| 62.9 | 15.21 | 0.0319 | ±0.0012 |
| 74.5 | 18.02 | 0.0393 | ±0.0009 |

## Limits

As a test, six supercells were drawn from the harmonic phonons' own distribution of displacements, with zero-point motion. This is the rms force that the harmonic constants miss in them, as a share of the whole, at the first of 100, 300 and 600 K where it passes 40%. The test's supercell is smaller than the phonons', and has harmonic constants of its own. A large share need not shift an element's mean frequency much.

| T (K) | All atoms of S161 | O | Sr | Ba | Hg | Pb |
| --- | --- | --- | --- | --- | --- | --- |
| 600 | 36% | 37% | 43% | 36% | 33% | 31% |

The bars cover the sampling alone. Incoherent scattering, absorption, scattering by several phonons and the modes' widths are left out, as is which Q and E an instrument can reach. For Sr in S161 43% of the rms force isn't harmonic at 600 K, so that element's motion is rough from there. No separate long-range electric term is added to the phonons, so the splitting of longitudinal from transverse optical modes is missing at Γ and rough near it. Neutrons are strongly absorbed by natural Hg, and that absorption is left out.
